# Powder patterns and thermal motion: Sr2HSN, polymorph S4

DFT here is VASP in r²SCAN+rVV10.

The nominal charges in Sr2HSN are Sr +2, H +1, S -2 and N -3.

The phonons here are calculated in the learned interatomic potential that was used for the structure search.

A powder pattern is how a laboratory would recognise the phase. The lines' places follow from the cell by Bragg's law, λ = 2d sin θ, and their strengths from the structure factor F = Σ f·exp(−2π² g·U·g)·exp(2πi g·r), summed over the atoms. Here g is the reciprocal vector of length 1/d, r an atom's place, U its tensor of mean square displacements, and f its scattering strength. For X-rays f starts at the atomic number and falls with sin θ/λ, and for neutrons it's a fixed length, which doesn't grow with the atomic number. Both come from standard tables for neutral, natural atoms. The wavelength is set to λ = 1.5406 Å (copper Kα₁) throughout.

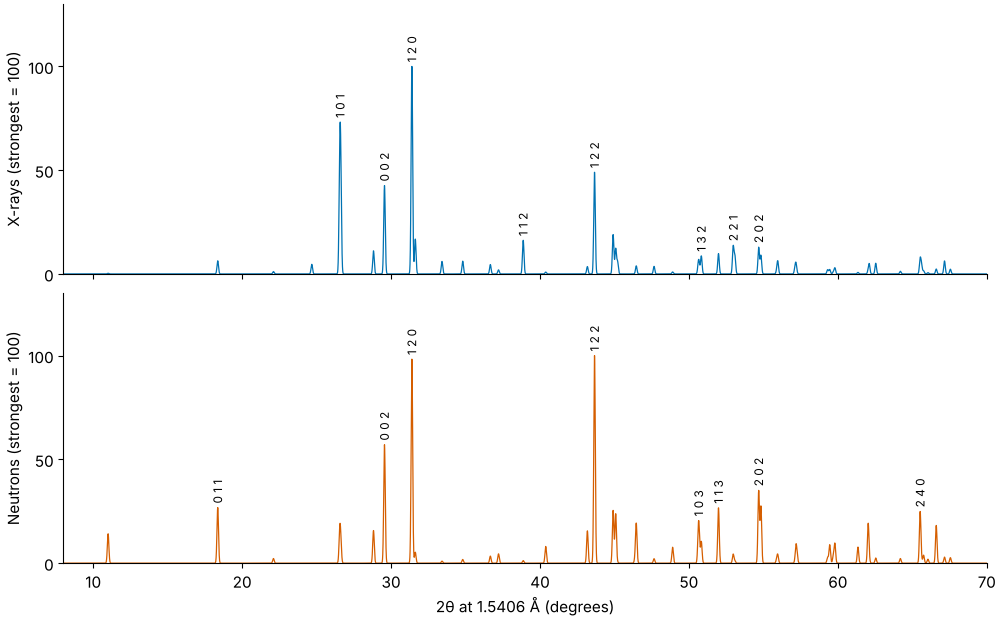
The calculated powder pattern of S4, for X-rays (top) and neutrons (bottom). Lines are given a full width of 0.12°, and some strong peaks are labelled, in the conventional cell of S4, by the reflection that adds the most at their top.

## Polymorph S4

DFT's static cell, in Pmn2_1, has a = 4.015, b = 7.986 and c = 6.014 Å, with α = 90.0°, β = 90.0° and γ = 90.0°. The thermal strain comes from the learned potential's phonons in twelve strained cells. To first order it is the elastic compliance times Σ E·γ/V, where E is a mode's energy with its zero-point part, γ its Grüneisen tensor and V the volume. At 300 K that gives 0.47%, 0.65% and 0.43% along a, b and c. The cell then has a = 4.034, b = 8.038 and c = 6.040 Å, with α = 90.0°, β = 90.0° and γ = 90.0°, which is 1.6% larger in volume. The fractional coordinates are left as DFT's.

### Thermal motion

An atom of mass m has U = Σ E·e·e*/(m·ω²), averaged over the mesh's wave vectors and summed over the branches, where E is a mode's energy with its zero-point part and e the atom's part of its eigenvector. These come from the learned potential's harmonic phonons, on a mesh of 18×12×8. A finite mesh misses a little of the longest waves' motion. At 300 K the distinct sites have the following, in Å², with B = 8π²U for the mean.

| Element and Wyckoff letter | x | y | z | Least U | Middle | Greatest | Mean U | B |
| --- | --- | --- | --- | --- | --- | --- | --- | --- |
| H a | 0.0000 | 0.1850 | 0.8505 | 0.0143 | 0.0408 | 0.0449 | 0.0333 | 2.63 |
| N a | 0.0000 | 0.1327 | 0.0081 | 0.0096 | 0.0098 | 0.0114 | 0.0102 | 0.81 |
| S a | 0.5000 | 0.3535 | 0.5153 | 0.0079 | 0.0085 | 0.0097 | 0.0087 | 0.69 |
| Sr a | 0.0000 | 0.6315 | 0.5123 | 0.0075 | 0.0088 | 0.0088 | 0.0084 | 0.66 |
| Sr a | 0.0000 | 0.0874 | 0.4108 | 0.0072 | 0.0074 | 0.0102 | 0.0083 | 0.65 |

| T (K) | Mean U of H | Mean U of N | Mean U of S | Mean U of Sr |
| --- | --- | --- | --- | --- |
| 0 | 0.0233 | 0.0044 | 0.0028 | 0.0017 |
| 100 | 0.0247 | 0.0053 | 0.0039 | 0.0032 |
| 200 | 0.0282 | 0.0075 | 0.0061 | 0.0057 |
| 300 | 0.0333 | 0.0102 | 0.0087 | 0.0083 |
| 400 | 0.0394 | 0.0131 | 0.0113 | 0.0110 |
| 600 | 0.0531 | 0.0191 | 0.0167 | 0.0164 |
| 900 | 0.0753 | 0.0283 | 0.0249 | 0.0245 |

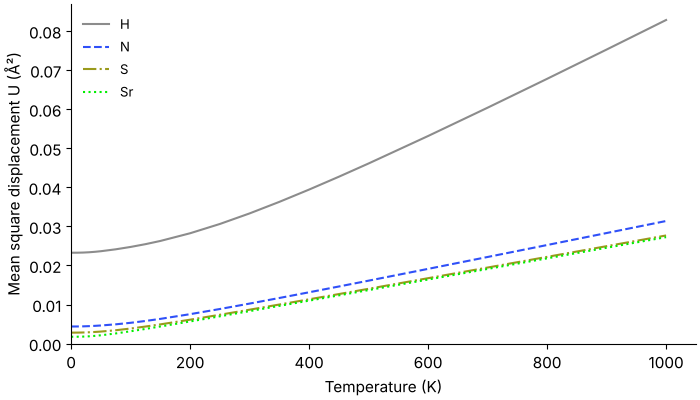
The harmonic mean square displacement along one direction in S4, averaged over directions and over each element's atoms. What remains at 0 K is zero-point motion.

### The strongest X-ray line, worked through

For 1 2 0, d = 2.8470 Å, so 2θ = 31.40° and sin θ/λ = 0.1756 per Å. Each element's sum is over its atoms in the calculated cell of 10, and holds their phases and thermal factors.

| Element | f (electrons) | Sum, real part | Imaginary part |
| --- | --- | --- | --- |
| H | 0.64 | 0.000 | 1.317 |
| N | 4.96 | 0.000 | 1.944 |
| S | 11.80 | 0.000 | 1.888 |
| Sr | 31.04 | 0.000 | 3.702 |

Adding f times each sum gives |F| = 147.7 electrons. The line's strength is |F|² times the number of equivalent reflections, 4, times the Lorentz and polarisation factor (1 + cos²2θ)/(sin²θ·cos θ) = 24.5. Neutrons have the same form without the factor 1 + cos²2θ.

### Lines

From 2θ = 3.1° to 70°, 56 distinct reflections reach 1% of the strongest for X-rays or for neutrons. Reflections that overlap are listed apart.

| h k l | d (Å) | 2θ (°) | Equivalents | X-ray F (electrons) | X-ray strength (strongest = 100) | Neutron F (fm) | Neutron strength (strongest = 100) |
| --- | --- | --- | --- | --- | --- | --- | --- |
| 0 1 0 | 8.0377 | 11.00 | 2 | 4.0 | 0.3 | 8.6 | 14.1 |
| 0 1 1 | 4.8284 | 18.36 | 4 | 21.2 | 6.3 | 13.9 | 26.8 |
| 0 2 0 | 4.0189 | 22.10 | 2 | 15.4 | 1.1 | 6.8 | 2.2 |
| 1 1 0 | 3.6051 | 24.67 | 4 | 24.6 | 4.6 | 0.2 | 0.0 |
| 1 0 1 | 3.3543 | 26.55 | 4 | 86.5 | 49.1 | 14.6 | 14.4 |
| 0 2 1 | 3.3458 | 26.62 | 4 | 80.7 | 42.5 | 11.7 | 9.2 |
| 1 1 1 | 3.0956 | 28.82 | 8 | 31.8 | 11.1 | 11.6 | 15.7 |
| 0 0 2 | 3.0198 | 29.56 | 2 | 127.7 | 42.6 | 45.5 | 57.1 |
| 1 2 0 | 2.8470 | 31.40 | 4 | 147.7 | 100.0 | 44.6 | 98.3 |
| 0 1 2 | 2.8269 | 31.62 | 4 | 61.0 | 16.8 | 10.4 | 5.3 |
| 0 3 0 | 2.6792 | 33.42 | 2 | 54.9 | 6.0 | 6.7 | 1.0 |
| 1 2 1 | 2.5752 | 34.81 | 8 | 29.0 | 6.2 | 4.7 | 1.8 |
| 0 3 1 | 2.4491 | 36.66 | 4 | 37.2 | 4.5 | 9.6 | 3.4 |
| 0 2 2 | 2.4142 | 37.21 | 4 | 24.9 | 2.0 | 11.2 | 4.5 |
| 1 1 2 | 2.3150 | 38.87 | 8 | 53.1 | 16.2 | 4.3 | 1.2 |
| 1 3 0 | 2.2318 | 40.38 | 4 | 18.5 | 0.9 | 16.1 | 8.0 |
| 1 3 1 | 2.0934 | 43.18 | 8 | 27.9 | 3.6 | 16.8 | 15.6 |
| 1 2 2 | 2.0715 | 43.66 | 8 | 105.1 | 49.0 | 43.0 | 100.0 |
| 2 0 0 | 2.0168 | 44.91 | 2 | 134.8 | 18.9 | 44.3 | 25.4 |
| 0 4 0 | 2.0094 | 45.08 | 2 | 108.1 | 12.1 | 43.0 | 23.7 |
| 0 3 2 | 2.0042 | 45.21 | 4 | 53.2 | 5.8 | 3.9 | 0.4 |
| 2 1 0 | 1.9562 | 46.38 | 4 | 3.3 | 0.0 | 8.8 | 1.9 |
| 0 1 3 | 1.9529 | 46.46 | 4 | 44.9 | 3.9 | 27.8 | 18.8 |
| 0 4 1 | 1.9067 | 47.66 | 4 | 44.8 | 3.6 | 9.6 | 2.1 |
| 2 1 1 | 1.8610 | 48.90 | 8 | 16.7 | 1.0 | 13.1 | 7.7 |
| 1 0 3 | 1.8013 | 50.63 | 4 | 49.2 | 3.8 | 23.8 | 11.9 |
| 0 2 3 | 1.8000 | 50.67 | 4 | 44.7 | 3.2 | 20.8 | 9.1 |
| 1 4 0 | 1.7986 | 50.72 | 4 | 22.0 | 0.8 | 8.4 | 1.5 |
| 1 3 2 | 1.7948 | 50.83 | 8 | 52.4 | 8.6 | 15.7 | 10.3 |
| 1 1 3 | 1.7577 | 51.98 | 8 | 57.3 | 9.8 | 25.7 | 26.7 |
| 2 2 1 | 1.7273 | 52.97 | 8 | 67.5 | 13.0 | 10.5 | 4.3 |
| 1 4 1 | 1.7238 | 53.09 | 8 | 54.5 | 8.5 | 5.2 | 1.0 |
| 2 0 2 | 1.6772 | 54.68 | 4 | 98.0 | 12.8 | 43.2 | 34.7 |
| 0 4 2 | 1.6729 | 54.83 | 4 | 82.0 | 8.9 | 38.3 | 27.1 |
| 1 2 3 | 1.6438 | 55.89 | 8 | 21.3 | 1.2 | 6.5 | 1.5 |
| 2 1 2 | 1.6418 | 55.96 | 8 | 48.6 | 6.0 | 10.3 | 3.8 |
| 2 3 0 | 1.6113 | 57.12 | 4 | 44.4 | 2.4 | 5.5 | 0.5 |
| 0 3 3 | 1.6095 | 57.19 | 4 | 61.6 | 4.6 | 21.7 | 8.1 |
| 0 5 0 | 1.6075 | 57.26 | 2 | 18.6 | 0.2 | 18.3 | 2.9 |
| 2 3 1 | 1.5569 | 59.31 | 8 | 30.4 | 2.0 | 9.1 | 2.7 |
| 0 5 1 | 1.5535 | 59.45 | 4 | 43.9 | 2.1 | 23.3 | 8.9 |
| 2 2 2 | 1.5478 | 59.69 | 8 | 20.4 | 0.9 | 10.0 | 3.2 |
| 1 4 2 | 1.5453 | 59.80 | 8 | 36.5 | 2.9 | 17.0 | 9.3 |
| 0 0 4 | 1.5099 | 61.35 | 2 | 37.9 | 0.7 | 31.6 | 7.7 |
| 1 3 3 | 1.4949 | 62.03 | 8 | 26.1 | 1.4 | 24.8 | 18.8 |
| 1 5 0 | 1.4933 | 62.11 | 4 | 67.1 | 4.5 | 9.0 | 1.2 |
| 0 1 4 | 1.4840 | 62.54 | 4 | 72.4 | 5.2 | 12.8 | 2.5 |
| 1 5 1 | 1.4497 | 64.20 | 8 | 26.2 | 1.3 | 8.7 | 2.2 |
| 2 4 0 | 1.4235 | 65.52 | 4 | 88.1 | 6.9 | 41.3 | 24.1 |
| 0 4 3 | 1.4222 | 65.59 | 4 | 34.7 | 1.1 | 10.9 | 1.7 |
| 2 3 2 | 1.4216 | 65.62 | 8 | 44.3 | 3.5 | 2.8 | 0.2 |
| 0 5 2 | 1.4190 | 65.75 | 4 | 40.6 | 1.5 | 16.5 | 3.8 |
| 0 2 4 | 1.4134 | 66.05 | 4 | 27.0 | 0.6 | 11.6 | 1.9 |
| 2 1 3 | 1.4029 | 66.60 | 8 | 37.2 | 2.4 | 25.7 | 18.2 |
| 1 1 4 | 1.3927 | 67.16 | 8 | 61.0 | 6.3 | 10.3 | 2.9 |
| 2 4 1 | 1.3855 | 67.55 | 8 | 37.0 | 2.3 | 9.9 | 2.6 |

## Limits

As a test, six supercells were drawn from the harmonic phonons' own distribution of displacements, with zero-point motion. This is the rms force that the harmonic constants miss in them, as a share of the whole, at the first of 100, 300 and 600 K where it passes 40%. A large share need not shift an element's mean frequency much.

| T (K) | All atoms of S4 | H | N | S | Sr |
| --- | --- | --- | --- | --- | --- |
| 100 | 53% | 54% | 54% | 13% | 23% |

Texture, absorption, anomalous scattering and diffuse scattering are left out. In S4 53% of the rms force at 100 K isn't harmonic, so its values at that temperature and above are rough. No separate long-range electric term is added to the phonons, so the splitting of longitudinal from transverse optical modes is missing at Γ and rough near it. Ordinary hydrogen gives neutrons a large incoherent background, and the deuteride's strengths would differ.
